# Growing a film: the amorphous limit and substrates: K4TlSb6AuO18, polymorph F1

The nominal charges in K4TlSb6AuO18 are K +1, Tl +1, Sb +5, Au +1 and O -2.

Five copies of S1, of 120 atoms each, were melted in the learned potential at 3200 K, which is superheated and no melting point, and held there for 8 ps. Each liquid was relaxed as it stood, and also cooled from 2400 to 640 K at 55 K/ps and then relaxed.

To melt it, the crystal was expanded and heated in steps. The slowest element's mean square displacement in each step, as the median of the five, and then in each held liquid over its second half:
```
1200 K  0.49 Å²
1600 K  0.41 Å²
2000 K  0.87 Å²
2500 K  1.90 Å²
3200 K  5.79 Å²
in the liquids: 13.2 6.2 18.7 14.3 14.4 Å²
```

Energies in meV/atom at 0 K. Strongest Bragg peak (S1 has 0.86; above 0.5 not counted as a glass). Share of the nominal anions bonded to another one.
```
melt  quench   E - E(S1)  V/V(S1)  Bragg peak  paired anions
   1  at once     +345.9     1.13        0.14           0.11
   2  at once     +374.6     1.17        0.13           0.18
   3  at once     +365.3     1.17        0.10           0.17
   4  at once     +335.5     1.11        0.14           0.11
   5  at once     +325.4     1.16        0.12           0.11
   1  cooled      +250.9     1.16        0.16           0.08
   2  cooled      +307.7     1.19        0.14           0.14
   3  cooled      +285.6     1.19        0.13           0.11
   4  cooled      +225.2     1.19        0.13           0.06
   5  cooled      +343.9     1.26        0.13           0.17
at once: 5 glasses, lowest +325.4, mean +349.3, standard deviation 20.4
cooled: 5 glasses, lowest +225.2, mean +282.7, standard deviation 46.6
```

The samples are small and were cooled in picoseconds, so a real amorphous film would lie lower, and the limit is an upper bound. The standard deviation is between melts, and leaves out the error of the potential. Only lattices were compared, with nothing calculated of the interface or of reactions at it. Matches in large cells often arise by chance. The glasses have more bonds between anions than the crystal, so they aren't quite the same compound in another arrangement.

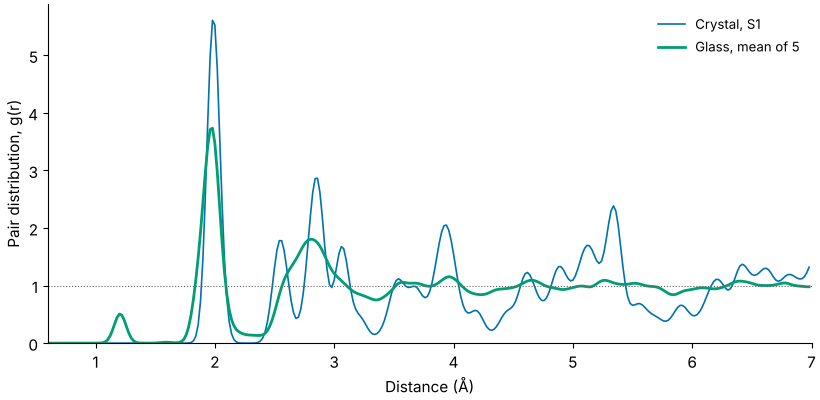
The pair distribution of all atoms in S1 and in the cooled glasses, broadened by 0.05 Å.

Each close polymorph's matches follow. Planes are indexed in the conventional cell on the first line, and a positive strain stretches the film.

```
F1: P1, a b c 9.283 9.316 12.717, angles 83.1 77.2 60.1, from DFT, at this ordering's positions with shared sites taken as one
substrate  face        film plane  cells, film:substrate  area (Å²)  film's strains (%)
SiC        (0 0 0 1)   (0 0 1)                       1:9       73.6  -0.66 -1.13
Cu         (1 1 1)     (0 0 1)                      1:13       71.4  -2.21 -2.68
AlN        (0 0 0 1)   (0 0 1)                       1:9       75.0  +0.23 -0.25
LaAlO3     (0 0 0 1)   (0 0 1)                       1:3       74.4  -0.15 -0.63
CdTe       (1 1 1)     (0 0 1)                       1:4       73.7  -0.62 -1.10
Al2O3      (0 0 0 1)   (0 0 1)                       1:4       78.1  +2.33 +1.84
substrates that match: 7 of 29, the first 6 shown
```

```
F1-1: P1, a b c 9.282 9.316 12.849, angles 96.9 98.2 119.9, from DFT
substrate  face        film plane  cells, film:substrate  area (Å²)  film's strains (%)
SiC        (0 0 0 1)   (0 0 1)                       1:9       73.6  -0.65 -1.13
Cu         (1 1 1)     (0 0 1)                      1:13       71.4  -2.20 -2.67
AlN        (0 0 0 1)   (0 0 1)                       1:9       75.0  +0.24 -0.25
LaAlO3     (0 0 0 1)   (0 0 1)                       1:3       74.4  -0.14 -0.63
CdTe       (1 1 1)     (0 0 1)                       1:4       73.7  -0.61 -1.09
Al2O3      (0 0 0 1)   (0 0 1)                       1:4       78.1  +2.34 +1.84
substrates that match: 8 of 29, the first 6 shown
```

```
F1-2: P1, a b c 9.283 9.316 12.787, angles 95.8 98.2 119.9, from DFT
substrate  face        film plane  cells, film:substrate  area (Å²)  film's strains (%)
SiC        (0 0 0 1)   (0 0 1)                       1:9       73.6  -0.66 -1.13
Cu         (1 1 1)     (0 0 1)                      1:13       71.4  -2.21 -2.67
AlN        (0 0 0 1)   (0 0 1)                       1:9       75.0  +0.23 -0.24
LaAlO3     (0 0 0 1)   (0 0 1)                       1:3       74.4  -0.15 -0.63
CdTe       (1 1 1)     (0 0 1)                       1:4       73.7  -0.62 -1.09
Al2O3      (0 0 0 1)   (0 0 1)                       1:4       78.1  +2.33 +1.84
substrates that match: 7 of 29, the first 6 shown
```

```
S28: P1, a b c 9.285 9.312 12.764, angles 83.0 76.0 60.1, from DFT
substrate  face        film plane  cells, film:substrate  area (Å²)  film's strains (%)
SiC        (0 0 0 1)   (0 0 1)                       1:9       73.6  -0.67 -1.12
Cu         (1 1 1)     (0 0 1)                      1:13       71.4  -2.22 -2.66
AlN        (0 0 0 1)   (0 0 1)                       1:9       75.0  +0.22 -0.24
LaAlO3     (0 0 0 1)   (0 0 1)                       1:3       74.4  -0.17 -0.62
CdTe       (1 1 1)     (0 0 1)                       1:4       73.7  -0.63 -1.09
Al2O3      (0 0 0 1)   (0 0 1)                       1:4       78.1  +2.31 +1.85
substrates that match: 7 of 29, the first 6 shown
```

```
S15: P1, a b c 9.306 9.310 12.568, angles 80.7 81.9 60.1, from DFT
substrate  face        film plane  cells, film:substrate  area (Å²)  film's strains (%)
SiC        (0 0 0 1)   (0 0 1)                       1:9       73.6  -0.86 -1.12
Cu         (1 1 1)     (0 0 1)                      1:13       71.4  -2.41 -2.66
AlN        (0 0 0 1)   (0 0 1)                       1:9       75.0  +0.03 -0.24
LaAlO3     (0 0 0 1)   (0 0 1)                       1:3       74.4  -0.36 -0.62
CdTe       (1 1 1)     (0 0 1)                       1:4       73.7  -0.82 -1.08
Al2O3      (0 0 0 1)   (0 0 1)                       1:4       78.1  +2.12 +1.85
substrates that match: 7 of 29, the first 6 shown
```

```
S23: P1, a b c 9.268 9.316 12.666, angles 90.8 97.0 119.8, from DFT
substrate  face        film plane  cells, film:substrate  area (Å²)  film's strains (%)
SiC        (0 0 0 1)   (0 0 1)                       1:9       73.6  -0.50 -1.18
Cu         (1 1 1)     (0 0 1)                      1:13       71.4  -2.05 -2.72
AlN        (0 0 0 1)   (0 0 1)                       1:9       75.0  +0.39 -0.30
LaAlO3     (0 0 0 1)   (0 0 1)                       1:3       74.4  +0.00 -0.68
CdTe       (1 1 1)     (0 0 1)                       1:4       73.7  -0.46 -1.14
Al2O3      (0 0 0 1)   (0 0 1)                       1:4       78.1  +2.49 +1.79
substrates that match: 8 of 29, the first 6 shown
```

```
S33: P1, a b c 9.269 9.315 13.347, angles 70.3 83.4 60.2, from DFT
substrate  face        film plane  cells, film:substrate  area (Å²)  film's strains (%)
SiC        (0 0 0 1)   (0 0 1)                       1:9       73.6  -0.50 -1.19
Cu         (1 1 1)     (0 0 1)                      1:13       71.4  -2.05 -2.73
AlN        (0 0 0 1)   (0 0 1)                       1:9       75.0  +0.39 -0.31
LaAlO3     (0 0 0 1)   (0 0 1)                       1:3       74.4  +0.00 -0.69
CdTe       (1 1 1)     (0 0 1)                       1:4       73.7  -0.46 -1.15
Al2O3      (0 0 0 1)   (0 0 1)                       1:4       78.1  +2.49 +1.78
substrates that match: 8 of 29, the first 6 shown
```

```
S68: P1, a b c 9.285 9.296 12.630, angles 95.3 90.8 119.8, from DFT
substrate  face        film plane  cells, film:substrate  area (Å²)  film's strains (%)
SiC        (0 0 0 1)   (0 0 1)                       1:9       73.6  -0.62 -1.07
Cu         (1 1 1)     (0 0 1)                      1:13       71.4  -2.17 -2.62
AlN        (0 0 0 1)   (0 0 1)                       1:9       75.0  +0.27 -0.19
LaAlO3     (0 0 0 1)   (0 0 1)                       1:3       74.4  -0.11 -0.57
CdTe       (1 1 1)     (0 0 1)                       1:4       73.7  -0.58 -1.04
Al2O3      (0 0 0 1)   (0 0 1)                       1:4       78.1  +2.37 +1.90
substrates that match: 7 of 29, the first 6 shown
```

Those substrates' conventional cells, in Å, as relaxed in r²SCAN+rVV10:
```
SiC      P6_3mc    3.074 3.074 10.063
Cu       Fm-3m     3.561 3.561 3.561
AlN      P6_3mc    3.101 3.101 4.969
LaAlO3   R-3c      5.351 5.351 13.075
CdTe     F-43m     6.523 6.523 6.523
Al2O3    R-3c      4.750 4.750 12.962
```
